# Inelastic neutron scattering: RbMgAuBr4, polymorph S1

The nominal charges in RbMgAuBr4 are Rb +1, Mg +2, Au +1 and Br -1.

The phonons here are calculated in the learned interatomic potential that was used for the structure search.

A neutron that creates a phonon loses that phonon's energy, so the scattering at each momentum transfer Q maps the spectrum. For one mode of angular frequency ω and eigenvector e, the strength is |Σ b·exp(−Q·U·Q/2)·(Q·e)/√m|²·(n + 1)·ħ/(2ω). Σ runs over the primitive cell's N atoms, b is the natural element's coherent scattering length in pymatgen's table, U the atom's mean square displacement, m its mass and n the mode's occupation. The dynamical matrix is taken at Q with the atoms' positions in its phases, so e already holds the phase factor through which the atoms interfere. S(Q, E) is the sum of the strengths in an energy bin, averaged over the directions of Q, and divided by N and by the bin's width. Modes under 0.1 THz are left out.

## Polymorph S1

The phonons are the learned potential's, from a supercell of 196 atoms. In each of 40 shells of Q, 0.25 1/Å thick, 100 vectors were drawn at random. The table gives S(Q, E) in thousandths of fm² per meV and atom, averaged over ranges of Q in 1/Å. Empty rows are skipped. Below the optical modes the scattering comes from few of the vectors, and is the least sure. Warming fills the low modes, but its thermal factor also weakens every one-phonon line, so the warm spectrum can lie under the cold one at high energies.

| Energy (meV) | 20 K, Q 0 to 2 | 20 K, Q 2 to 4 | 20 K, Q 4 to 6 | 20 K, Q 6 to 8 | 20 K, Q 8 to 10 | 300 K, Q 2 to 10 |
| --- | --- | --- | --- | --- | --- | --- |
| 0.0 to 0.9 | 2.7 | 29.2 | 49.4 | 53.5 | 175.7 | 254.9 |
| 0.9 to 1.9 | 4.6 | 57.2 | 144.6 | 222.2 | 390.7 | 606.1 |
| 1.9 to 2.8 | 13.2 | 136.8 | 351.8 | 584.7 | 809.3 | 1056.0 |
| 2.8 to 3.8 | 14.9 | 170.0 | 398.8 | 701.5 | 1028.0 | 1033.0 |
| 3.8 to 4.7 | 14.4 | 129.7 | 326.9 | 580.7 | 845.4 | 732.7 |
| 4.7 to 5.6 | 12.8 | 107.0 | 275.7 | 456.9 | 667.7 | 532.8 |
| 5.6 to 6.6 | 12.4 | 106.0 | 274.0 | 474.0 | 687.1 | 487.0 |
| 6.6 to 7.5 | 12.7 | 98.1 | 253.5 | 432.3 | 636.2 | 405.4 |
| 7.5 to 8.4 | 10.9 | 82.0 | 211.2 | 379.0 | 540.2 | 321.2 |
| 8.4 to 9.4 | 8.3 | 70.8 | 162.8 | 294.7 | 425.0 | 247.1 |
| 9.4 to 10.3 | 7.8 | 62.4 | 163.0 | 287.8 | 417.2 | 214.3 |
| 10.3 to 11.3 | 7.8 | 61.8 | 146.9 | 276.0 | 395.9 | 200.3 |
| 11.3 to 12.2 | 7.5 | 53.3 | 134.3 | 242.7 | 348.1 | 166.8 |
| 12.2 to 13.1 | 4.8 | 40.4 | 107.2 | 184.5 | 269.3 | 139.7 |
| 13.1 to 14.1 | 5.1 | 44.1 | 107.8 | 192.3 | 282.9 | 140.4 |
| 14.1 to 15.0 | 2.8 | 25.2 | 66.9 | 118.2 | 171.7 | 87.6 |
| 15.0 to 16.0 | 1.6 | 14.7 | 37.3 | 68.6 | 95.9 | 47.2 |
| 16.0 to 16.9 | 0.4 | 3.2 | 7.8 | 13.3 | 28.2 | 10.8 |
| 16.9 to 17.8 | 1.5 | 9.6 | 24.7 | 43.3 | 65.3 | 29.2 |
| 17.8 to 18.8 | 2.1 | 14.6 | 38.3 | 72.3 | 108.9 | 46.7 |
| 18.8 to 19.7 | 1.4 | 7.8 | 23.2 | 42.3 | 55.5 | 26.0 |
| 19.7 to 20.6 | 0.0 | 0.3 | 1.1 | 0.4 | 1.8 | 0.7 |
| 20.6 to 21.6 | 2.8 | 11.6 | 28.2 | 52.5 | 61.9 | 31.1 |
| 21.6 to 22.5 | 1.8 | 6.3 | 19.0 | 26.6 | 55.9 | 19.7 |
| 22.5 to 23.5 | 0.3 | 1.6 | 4.9 | 6.9 | 11.8 | 4.6 |
| 23.5 to 24.4 | 2.0 | 9.8 | 24.2 | 43.8 | 64.8 | 25.8 |
| 24.4 to 25.3 | 2.7 | 16.4 | 41.3 | 72.6 | 110.3 | 31.0 |
| 25.3 to 26.3 | 2.8 | 17.7 | 39.5 | 73.4 | 109.1 | 31.7 |
| 28.2 to 29.1 | 2.2 | 10.3 | 27.0 | 51.4 | 73.7 | 26.4 |
| 29.1 to 30.0 | 1.4 | 6.7 | 17.2 | 30.0 | 47.1 | 16.1 |
| 30.0 to 31.0 | 3.4 | 12.5 | 36.3 | 65.5 | 101.9 | 24.5 |
| 31.0 to 31.9 | 1.6 | 7.8 | 20.2 | 36.4 | 53.8 | 14.6 |
| 31.9 to 32.8 | 1.7 | 8.8 | 25.7 | 43.8 | 64.6 | 21.6 |
| 32.8 to 33.8 | 1.0 | 5.6 | 15.3 | 26.9 | 40.3 | 13.5 |
| 33.8 to 34.7 | 2.3 | 11.6 | 29.1 | 56.5 | 79.3 | 26.9 |
| 34.7 to 35.7 | 1.6 | 8.2 | 22.9 | 43.6 | 61.7 | 20.4 |
| 35.7 to 36.6 | 0.5 | 2.4 | 6.6 | 12.2 | 18.1 | 5.8 |

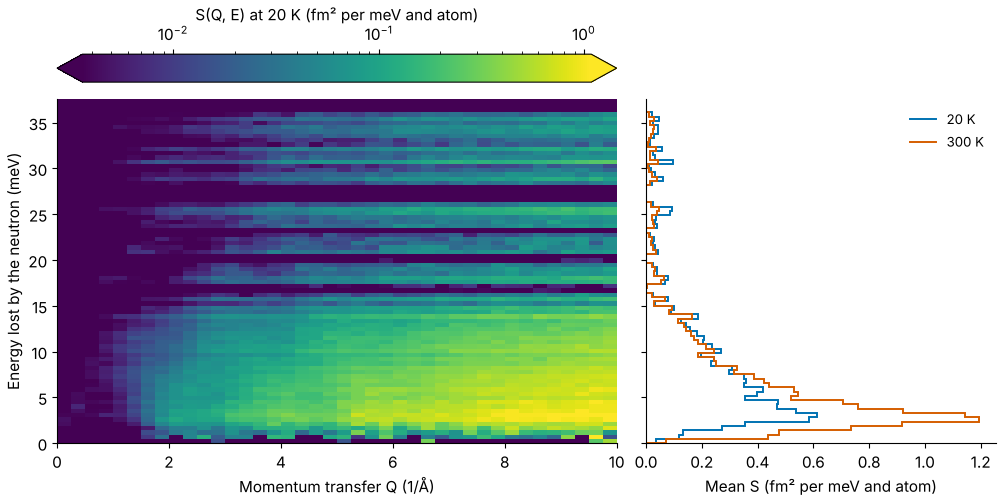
The coherent one-phonon scattering by a powder of S1 at 20 K (left, on a logarithmic scale), and its mean over Q from 2 to 10 1/Å at two temperatures (right). The speckle comes from sampling 100 vectors in each shell of Q.

These are the peaks of the mean spectrum at 20 K. A peak is a bin, 0.47 meV wide, that stands over three combined standard errors above the dip between it and any higher one. The search starts after the first bin that lies wholly above 0.1 THz, and at most the ten highest are listed.

| Energy (meV) | THz | S (fm² per meV and atom) | Standard error of S over ten batches of directions |
| --- | --- | --- | --- |
| 3.1 | 0.74 | 0.6130 | ±0.0084 |
| 5.9 | 1.42 | 0.4187 | ±0.0046 |
| 10.1 | 2.44 | 0.2676 | ±0.0033 |
| 13.8 | 3.35 | 0.1879 | ±0.0057 |
| 14.8 | 3.57 | 0.1002 | ±0.0021 |
| 15.7 | 3.80 | 0.0773 | ±0.0016 |
| 18.1 | 4.37 | 0.0792 | ±0.0019 |
| 25.6 | 6.18 | 0.0935 | ±0.0019 |
| 28.9 | 6.98 | 0.0592 | ±0.0019 |
| 30.7 | 7.43 | 0.0967 | ±0.0014 |

## Limits

As a test, six supercells were drawn from the harmonic phonons' own distribution of displacements, with zero-point motion. This is the rms force that the harmonic constants miss in them, as a share of the whole, at the first of 100, 300 and 600 K where it passes 40%. A large share need not shift an element's mean frequency much.

| T (K) | All atoms of S1 | Mg | Br | Rb | Au |
| --- | --- | --- | --- | --- | --- |
| 300 | 33% | 38% | 33% | 42% | 26% |
| 600 | 48% | 48% | 47% | 62% | 41% |

The bars cover the sampling alone. Incoherent scattering, absorption, scattering by several phonons and the modes' widths are left out, as is which Q and E an instrument can reach. In S1 48% of the rms force at 600 K isn't harmonic, so its values at that temperature and above are rough. For Rb in S1 42% of the rms force isn't harmonic at 300 K, so that element's motion is rough from there. No separate long-range electric term is added to the phonons, so the splitting of longitudinal from transverse optical modes is missing at Γ and rough near it.
